# Absorption with the atoms in motion: RbMg2Tl4HgI10, polymorph F1

The nominal charges in RbMg2Tl4HgI10 are Rb +1, Mg +2, Tl +1, Hg +1 and I -1.

## Absorption with the atoms in motion, of RbMg2Tl4HgI10 in polymorph F1

Structure: F1-1 (P2), 36 atoms, which stands for 72% of the polymorph's weight at 300 K; these results are for that ordering alone

Displacing a supercell's atoms lets light drive transitions that the static crystal forbids, by momentum or by symmetry, and it shifts and smears the allowed ones. So the independent-particle spectrum of the main supercell of 36 atoms, from the calculation of the gap against temperature, is compared at rest and as displaced for 300 K. Each is VASP's, in r²SCAN+rVV10 at the held density, on a 3×3×2 mesh of 9 distinct wave vectors, with Gaussians of 0.1 eV. It is used up to 5.09 eV, within which the empty bands cover every transition. The density comes from one wave vector and the mesh need not have the crystal's symmetry, so directions that should be alike can differ a little.

### At rest

The least gap on the mesh is 2.5718 eV. VASP printed these diagonal components:

```
  frequency dependent IMAGINARY DIELECTRIC FUNCTION (independent particle, no local field effects) density-density
     E(ev)      X         Y         Z
    2.000000    0.000000    0.000000    0.000000
    2.100000    0.000000    0.000000    0.000000
    2.200000    0.000000    0.000000    0.000000
    2.300000    0.000016    0.000027    0.000000
    2.400000    0.003050    0.005269    0.000074
    2.500000    0.083383    0.141392    0.003406
    2.600000    0.380487    0.573783    0.041598
    2.700000    0.637581    0.654953    0.129517
    2.800000    0.728815    0.646976    0.146889
    2.900000    1.231223    1.073912    0.331153
    3.000000    1.633771    1.163562    0.626776
    3.100000    1.468408    1.172790    0.536441
    3.200000    1.686167    1.354095    0.453602
    3.300000    2.304863    1.563406    0.559657
    3.400000    3.017722    2.050886    1.280326
    3.500000    3.659488    2.761358    2.996773
    3.600000    3.160411    2.872861    3.714961
    3.700000    3.196947    2.851889    3.129187
    3.800000    4.139711    3.442626    3.085903
    3.900000    4.734574    4.289190    3.593456
    4.000000    5.053184    4.888703    3.798367
    4.100000    5.503407    5.497050    4.932079
    4.200000    6.440576    6.521712    5.218367
    4.300000    6.661964    7.115565    6.248740
    4.400000    6.481144    6.740273    8.887771
    4.500000    6.954580    6.917974    9.245617
    4.600000    7.263239    7.378711    8.453321
    4.700000    7.780350    7.604148    8.075443
    4.800000    8.476019    7.909919    7.874272
    4.900000    8.498630    8.627280    7.934232
    5.000000    7.815707    7.866616    7.927192
```

### At 300 K, pattern 1, forward

The least gap on the mesh is 2.4264 eV. VASP printed these diagonal components:

```
  frequency dependent IMAGINARY DIELECTRIC FUNCTION (independent particle, no local field effects) density-density
     E(ev)      X         Y         Z
    2.000000    0.000000    0.000000    0.000000
    2.100000    0.000021    0.000015    0.000001
    2.200000    0.005571    0.003976    0.000199
    2.300000    0.216782    0.157745    0.007923
    2.400000    1.372187    1.039989    0.055023
    2.500000    1.819828    1.463148    0.094266
    2.600000    1.418899    1.184245    0.131297
    2.700000    2.885144    1.953838    0.206580
    2.800000    2.337160    1.416304    0.302026
    2.900000    1.519783    1.505949    0.536704
    3.000000    1.851440    1.952488    0.694935
    3.100000    1.954735    1.853404    1.214665
    3.200000    1.935709    1.832060    1.862063
    3.300000    2.622822    1.954656    2.329186
    3.400000    2.613371    2.179007    2.709533
    3.500000    2.700043    2.688667    2.787801
    3.600000    3.228540    3.272603    2.904727
    3.700000    3.451792    3.461184    3.391437
    3.800000    3.747770    3.902707    3.679852
    3.900000    4.423365    4.751966    4.078441
    4.000000    5.028848    5.699712    4.882126
    4.100000    5.301238    6.293759    5.884946
    4.200000    5.451062    6.795222    7.037280
    4.300000    5.550401    6.979733    7.296577
    4.400000    6.376002    7.158888    7.438916
    4.500000    6.445486    7.375171    7.497411
    4.600000    6.439397    7.294458    7.405119
    4.700000    6.842920    7.410154    7.137548
    4.800000    7.233321    7.488833    6.888233
    4.900000    7.186866    7.340851    6.873087
    5.000000    7.289846    7.296837    7.209656
```

### At 300 K, pattern 1, reversed

The least gap on the mesh is 2.3220 eV. VASP printed these diagonal components:

```
  frequency dependent IMAGINARY DIELECTRIC FUNCTION (independent particle, no local field effects) density-density
     E(ev)      X         Y         Z
    2.000000    0.000000    0.000000    0.000000
    2.100000    0.000006    0.000023    0.000013
    2.200000    0.000721    0.002781    0.001476
    2.300000    0.018324    0.054808    0.029056
    2.400000    0.157460    0.223215    0.134896
    2.500000    0.495542    0.434820    0.308749
    2.600000    0.638203    0.569433    0.377454
    2.700000    0.579116    0.705914    0.374889
    2.800000    0.858878    1.019244    0.379206
    2.900000    1.269447    1.181015    0.309420
    3.000000    1.549889    1.262742    0.340932
    3.100000    1.551601    1.315746    0.351711
    3.200000    1.856448    1.031022    0.448345
    3.300000    2.688578    1.226938    0.912269
    3.400000    2.868703    1.800284    1.957016
    3.500000    2.502277    2.029714    2.362658
    3.600000    2.817794    2.409065    2.268651
    3.700000    3.652375    3.181611    2.361139
    3.800000    3.583396    3.829641    2.645758
    3.900000    3.517450    4.530260    3.365253
    4.000000    3.917252    4.593474    4.141964
    4.100000    4.290751    4.502536    5.209772
    4.200000    5.066661    4.982351    6.810731
    4.300000    5.824984    5.562939    7.525335
    4.400000    6.296030    5.983681    7.852051
    4.500000    6.934491    6.619842    7.777118
    4.600000    7.241354    6.592092    7.515255
    4.700000    7.779250    6.966548    7.480039
    4.800000    8.416252    7.429755    7.566281
    4.900000    8.720787    7.773951    7.614398
    5.000000    8.839618    7.952954    7.714200
```

### At 300 K, pattern 2, forward

The least gap on the mesh is 2.3733 eV. VASP printed these diagonal components:

```
  frequency dependent IMAGINARY DIELECTRIC FUNCTION (independent particle, no local field effects) density-density
     E(ev)      X         Y         Z
    2.000000    0.000000    0.000000    0.000000
    2.100000    0.000001    0.000005    0.000003
    2.200000    0.000228    0.000845    0.000455
    2.300000    0.006583    0.025529    0.013153
    2.400000    0.035370    0.141629    0.065934
    2.500000    0.109830    0.247619    0.093908
    2.600000    0.331443    0.433477    0.218311
    2.700000    0.558675    0.624725    0.294960
    2.800000    0.666527    0.648163    0.262314
    2.900000    0.839634    0.782595    0.368017
    3.000000    1.082444    0.888956    0.580303
    3.100000    1.418678    1.226246    0.763745
    3.200000    1.862681    1.720387    0.992369
    3.300000    2.469447    2.175009    1.524386
    3.400000    3.072674    2.373628    2.104018
    3.500000    3.603661    2.662610    2.636908
    3.600000    4.018849    3.651893    2.947999
    3.700000    4.194845    4.565073    2.953349
    3.800000    5.009093    5.212342    3.497030
    3.900000    5.424030    5.417757    4.263266
    4.000000    5.452102    5.221644    4.874327
    4.100000    6.050080    5.921466    5.379537
    4.200000    6.123603    6.571170    6.067739
    4.300000    6.416431    6.410233    6.543986
    4.400000    6.613956    6.819210    7.046406
    4.500000    6.886210    7.531837    7.124020
    4.600000    6.962804    7.150798    6.993914
    4.700000    7.211682    6.886894    7.433661
    4.800000    7.456256    7.286408    7.632627
    4.900000    7.525492    7.479569    7.628203
    5.000000    7.393217    7.513841    7.530865
```

### At 300 K, pattern 2, reversed

The least gap on the mesh is 2.3199 eV. VASP printed these diagonal components:

```
  frequency dependent IMAGINARY DIELECTRIC FUNCTION (independent particle, no local field effects) density-density
     E(ev)      X         Y         Z
    2.000000    0.000006    0.000011    0.000002
    2.100000    0.001366    0.002451    0.000427
    2.200000    0.048247    0.085449    0.013654
    2.300000    0.314444    0.539386    0.078788
    2.400000    0.602100    0.875105    0.168421
    2.500000    0.758372    0.638745    0.191298
    2.600000    1.264501    1.074488    0.300506
    2.700000    1.940654    1.335389    0.447218
    2.800000    1.878666    1.048772    0.364764
    2.900000    1.904776    0.920693    0.308048
    3.000000    1.822683    1.099978    0.331932
    3.100000    1.769044    1.377007    0.431849
    3.200000    2.292602    1.618999    0.957992
    3.300000    2.680287    1.791924    1.461758
    3.400000    2.957432    2.166192    1.804460
    3.500000    3.172967    2.656009    2.386702
    3.600000    3.405017    3.057541    2.741102
    3.700000    3.599082    3.282048    2.842695
    3.800000    4.235923    3.660401    3.371590
    3.900000    4.689681    4.037848    3.981843
    4.000000    5.283880    4.780567    4.493718
    4.100000    5.629097    5.474943    5.371854
    4.200000    5.627145    6.088267    6.143488
    4.300000    5.697779    6.306658    6.916220
    4.400000    6.312084    6.971938    7.700725
    4.500000    7.138704    7.287130    7.959209
    4.600000    7.564162    7.426897    8.341868
    4.700000    7.661767    7.946762    8.921562
    4.800000    8.193979    8.351795    9.034672
    4.900000    8.099327    7.999408    8.399827
    5.000000    7.796412    7.779902    8.025452
```

### The onset and the weight

VASP's data file has the same curves more finely. Averaged over the three directions, over steps of 0.02 eV, and over each pair of arrangements, they are:

```
E (eV), at rest, pattern 1, pattern 2
2.06 0.0000 0.0000 0.0001
2.08 0.0000 0.0000 0.0003
2.10 0.0000 0.0000 0.0007
2.12 0.0000 0.0000 0.0017
2.14 0.0000 0.0001 0.0038
2.16 0.0000 0.0004 0.0076
2.18 0.0000 0.0010 0.0143
2.20 0.0000 0.0026 0.0251
2.22 0.0000 0.0059 0.0413
2.24 0.0000 0.0126 0.0635
2.26 0.0000 0.0252 0.0919
2.28 0.0000 0.0470 0.1257
2.30 0.0000 0.0818 0.1630
2.32 0.0001 0.1332 0.2015
2.34 0.0002 0.2032 0.2383
2.36 0.0005 0.2908 0.2707
2.38 0.0012 0.3913 0.2964
2.40 0.0029 0.4968 0.3142
2.42 0.0065 0.5965 0.3241
2.44 0.0136 0.6799 0.3276
2.46 0.0261 0.7382 0.3282
2.48 0.0465 0.7671 0.3307
2.50 0.0767 0.7680 0.3408
2.52 0.1176 0.7481 0.3633
2.54 0.1677 0.7196 0.4017
2.56 0.2235 0.6971 0.4568
2.58 0.2798 0.6947 0.5260
2.60 0.3314 0.7220 0.6038
2.62 0.3750 0.7811 0.6826
2.64 0.4098 0.8653 0.7538
2.66 0.4368 0.9607 0.8104
2.68 0.4578 1.0494 0.8480
2.70 0.4737 1.1155 0.8659
2.72 0.4841 1.1495 0.8667
2.74 0.4890 1.1509 0.8556
2.76 0.4907 1.1270 0.8390
2.78 0.4945 1.0901 0.8230
2.80 0.5088 1.0527 0.8120
2.82 0.5416 1.0243 0.8084
2.84 0.5982 1.0100 0.8124
2.86 0.6782 1.0113 0.8226
2.88 0.7753 1.0268 0.8371
2.90 0.8783 1.0543 0.8540
2.92 0.9749 1.0911 0.8725
2.94 1.0537 1.1345 0.8924
2.96 1.1079 1.1817 0.9143
2.98 1.1357 1.2296 0.9394
3.00 1.1403 1.2750 0.9679
3.02 1.1285 1.3143 1.0000
3.04 1.1081 1.3443 1.0352
3.06 1.0865 1.3634 1.0734
3.08 1.0693 1.3720 1.1159
3.10 1.0598 1.3736 1.1650
3.12 1.0599 1.3740 1.2241
3.14 1.0704 1.3807 1.2955
3.16 1.0916 1.4005 1.3796
3.18 1.1235 1.4382 1.4741
3.20 1.1651 1.4954 1.5742
3.22 1.2152 1.5701 1.6742
3.24 1.2719 1.6584 1.7696
3.26 1.3340 1.7551 1.8578
3.28 1.4015 1.8555 1.9395
3.30 1.4767 1.9555 2.0171
3.32 1.5634 2.0520 2.0935
3.34 1.6666 2.1422 2.1712
3.36 1.7913 2.2238 2.2509
3.38 1.9413 2.2949 2.3318
3.40 2.1178 2.3539 2.4131
3.42 2.3184 2.4004 2.4942
3.44 2.5352 2.4356 2.5765
3.46 2.7554 2.4626 2.6624
3.48 2.9618 2.4862 2.7544
3.50 3.1362 2.5124 2.8535
3.52 3.2627 2.5469 2.9571
3.54 3.3324 2.5939 3.0601
3.56 3.3456 2.6555 3.1555
3.58 3.3122 2.7309 3.2373
3.60 3.2488 2.8173 3.3028
3.62 3.1750 2.9102 3.3542
3.64 3.1087 3.0045 3.3981
3.66 3.0632 3.0948 3.4437
3.68 3.0464 3.1772 3.5001
3.70 3.0613 3.2493 3.5741
3.72 3.1081 3.3119 3.6680
3.74 3.1848 3.3689 3.7798
3.76 3.2884 3.4262 3.9042
3.78 3.4144 3.4902 4.0346
3.80 3.5566 3.5657 4.1639
3.82 3.7066 3.6544 4.2863
3.84 3.8547 3.7555 4.3966
3.86 3.9913 3.8670 4.4915
3.88 4.1089 3.9863 4.5702
3.90 4.2045 4.1113 4.6353
3.92 4.2804 4.2394 4.6934
3.94 4.3449 4.3669 4.7535
3.96 4.4094 4.4898 4.8247
3.98 4.4855 4.6046 4.9127
4.00 4.5816 4.7101 5.0186
4.02 4.7001 4.8086 5.1385
4.04 4.8386 4.9053 5.2661
4.06 4.9907 5.0069 5.3946
4.08 5.1498 5.1198 5.5192
4.10 5.3108 5.2482 5.6374
4.12 5.4708 5.3930 5.7483
4.14 5.6281 5.5509 5.8515
4.16 5.7806 5.7150 5.9459
4.18 5.9252 5.8756 6.0301
4.20 6.0595 6.0225 6.1028
4.22 6.1836 6.1481 6.1644
4.24 6.3011 6.2493 6.2173
4.26 6.4186 6.3291 6.2668
4.28 6.5424 6.3951 6.3196
4.30 6.6760 6.4570 6.3829
4.32 6.8180 6.5229 6.4619
4.34 6.9639 6.5974 6.5583
4.36 7.1077 6.6799 6.6695
4.38 7.2442 6.7662 6.7896
4.40 7.3688 6.8504 6.9102
4.42 7.4776 6.9271 7.0235
4.44 7.5673 6.9926 7.1232
4.46 7.6351 7.0449 7.2061
4.48 7.6803 7.0832 7.2715
4.50 7.7050 7.1074 7.3202
4.52 7.7137 7.1174 7.3543
4.54 7.7121 7.1150 7.3759
4.56 7.7062 7.1039 7.3884
4.58 7.7006 7.0904 7.3968
4.60 7.6988 7.0821 7.4073
4.62 7.7036 7.0863 7.4273
4.64 7.7171 7.1080 7.4630
4.66 7.7412 7.1482 7.5178
4.68 7.7762 7.2041 7.5911
4.70 7.8203 7.2695 7.6773
4.72 7.8697 7.3368 7.7679
4.74 7.9206 7.3982 7.8524
4.76 7.9718 7.4476 7.9213
4.78 8.0259 7.4824 7.9684
4.80 8.0874 7.5032 7.9912
4.82 8.1585 7.5144 7.9911
4.84 8.2348 7.5225 7.9722
4.86 8.3036 7.5344 7.9398
4.88 8.3473 7.5550 7.8994
4.90 8.3503 7.5855 7.8553
4.92 8.3058 7.6231 7.8115
4.94 8.2189 7.6619 7.7705
4.96 8.1051 7.6944 7.7340
4.98 7.9836 7.7137 7.7021
5.00 7.8710 7.7161 7.6733
5.02 7.7753 7.7014 7.6442
5.04 7.6963 7.6729 7.6106
5.06 7.6286 7.6355 7.5685
```

Each is summed from zero, a row standing for 0.01 eV on either side, and the table gives the photon energy by which the area reaches each value. Areas are used since the mesh leaves spikes in the curve itself.

| Area under ε₂ from zero (eV) | Reached at rest by (eV) | At 300 K, pattern 1 (eV) | At 300 K, pattern 2 (eV) | Shift (meV) |
| --- | --- | --- | --- | --- |
| 0.01 | 2.554 | 2.349 | 2.305 | −227 ± 22 |
| 0.03 | 2.621 | 2.402 | 2.387 | −226 ± 8 |
| 0.1 | 2.774 | 2.504 | 2.580 | −232 ± 38 |
| 0.3 | 3.014 | 2.734 | 2.834 | −230 ± 50 |
| 1 | 3.476 | 3.280 | 3.362 | −155 ± 41 |
| 3 | 4.028 | 3.949 | 3.936 | −85 ± 6 |

The area in each window, in eV, shows how the motion changes the absorption there.

| Window (eV) | At rest | At 300 K |
| --- | --- | --- |
| 2.0 to 2.5 | 0.0027 | 0.0820 ± 0.0152 |
| 2.5 to 3.0 | 0.2819 | 0.4362 ± 0.0579 |
| 3.0 to 3.5 | 0.7890 | 0.9065 ± 0.0014 |
| 3.5 to 4.0 | 1.7951 | 1.8466 ± 0.1140 |
| 4.0 to 4.5 | 3.1596 | 3.0877 ± 0.0357 |
| 4.5 to 5.0 | 3.9792 | 3.7658 ± 0.0796 |

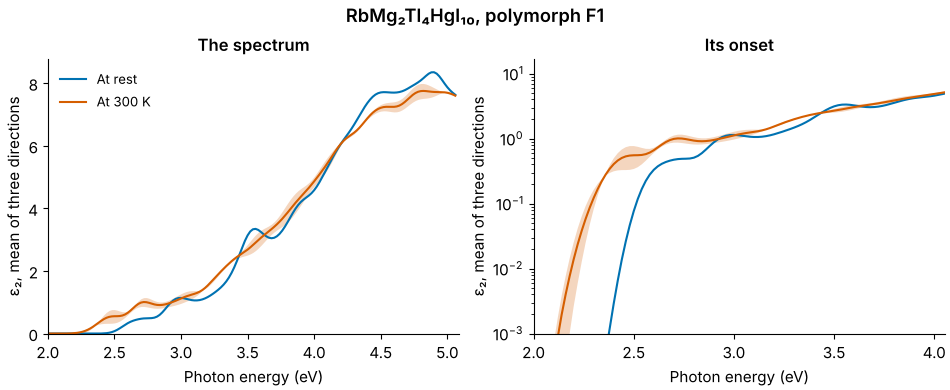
The imaginary part of the permittivity in a supercell of 36 atoms, at rest and displaced as at 300 K, on a linear and a logarithmic scale. The shading spans the two pairs of arrangements. Both curves have the same Gaussian smearing of 0.1 eV.

### Limits

The mesh's least gap at rest is 2.57 eV, against 2.56 eV at the wave vectors where the gap's shift was first followed,
  and 2.45 eV on a later band path. A mesh this coarse can leave false peaks in either curve, and no finer one was tried.

The smallest areas can follow the smearing's tail and each arrangement's outermost levels, whose least gaps on the mesh are 2.43, 2.32, 2.37 and 2.32 eV. Those depend on the supercell's size, so these shifts aren't the gap's.

Electrons and holes don't interact, the gap is that of r²SCAN+rVV10, and spin–orbit coupling, thermal expansion and polar waves longer than the supercell are left out.

The bars are half the difference between two pairs of arrangements, and at least one in the last digit. They cover sampling alone, and two pairs can agree by chance.

The displacements are those of PET-MAD's harmonic phonons, and DFT's restoring work on them is 1.25 times the harmonic one.

### Wall time and hardware

VASP, r²SCAN+rVV10, self-consistent density and optical spectrum of a supercell of 36 atoms: a median of 20 min of wall time each (13 to 46 over 5 runs, to the nearest minute), on 16 virtual x86-64 CPUs of shared hosts
